# Adsorption of small molecules: MnAg2B12O21, polymorph S1

The nominal charges in MnAg2B12O21 are Mn +2, Ag +2, B +3 and O -2.

## Set-up

The slabs are cut from polymorph S1, as DFT relaxed it. Its indices are those of the surface energies.

The adsorption energy is E = E_both − E_slab − E_molecule, which is negative where the molecule binds. It bears on how the crystal takes to air, and on its use as a sensor or a catalyst.

The face is (100), on its best cut. It is the upper side of the (100) slab, whose other side differs and isn't searched. It is in a slab of 144 atoms whose surface cell is 9.51 by 9.36 Å at 90.0°, with one molecule in it. The sites are searched in PET-MAD, an open machine-learned potential trained on r²SCAN, with the D3 dispersion correction added. D3 alone treats Mn as Cu. In each try the molecule is turned at random, lowered at a random place until it touches, and relaxed together with 22 of the slab's atoms. Those over 4 Å under the top are held. So are the magnetic atoms and their nearest neighbours, out to 1.15 times each one's shortest distance, where PET-OMat had relaxed them, since PET-MAD has no spin. Any binding to them is therefore unsure, in either direction. Water is also started split, as OH and H. A molecule counts as split if its own bonds have changed. After each try the molecule is taken away and the face relaxed again. If that lies over 0.05 eV under the clean face, the molecule has also set off a change of the face, and E_slab is the changed face's energy. A try doesn't count if it gains over 6 eV, if it only swaps an H with the slab, or if the molecule or a piece of it ends over 4.5 Å from the slab.

## The search

PET-MAD returned −1180.1073 eV for the clean slab, and the following for the molecules alone.

| Molecule | Energy (eV) | Bonds (Å) |
| --- | --- | --- |
| H₂O | −15.3019 | O–H 0.96, O–H 0.96 |
| CO₂ | −24.7570 | C–O 1.16, C–O 1.16 |
| CO | −16.0395 | O–C 1.13 |
| NH₃ | −20.7768 | N–H 1.01, N–H 1.01, N–H 1.01 |

### H₂O

The contacts are the shortest distance from each of the molecule's elements to the slab, and name the molecule's atom first. The height is its mean above the face's outermost atom.

| Started | Ended | Energy (eV) | E_slab (eV) | Adsorption energy (eV) | Its bonds (Å) | Closest contacts (Å) | Height (Å) | Face's largest move (Å) | Counts |
| --- | --- | --- | --- | --- | --- | --- | --- | --- | --- |
| whole | split | −1198.0054 | −1180.1073 | −2.596 | O–H 0.99 | H–O 0.97, O–B 1.46 | −0.24 | 0.41 | yes |
| whole | split | −1198.0054 | −1180.1073 | −2.596 | O–H 0.99 | H–O 0.97, O–B 1.46 | −0.24 | 0.40 | yes |
| whole | split | −1198.0051 | −1180.1073 | −2.596 | O–H 0.99 | H–O 0.97, O–B 1.46 | −0.24 | 0.41 | yes |
| split | split | −1197.8998 | −1180.1073 | −2.491 | O–H 1.00 | H–O 0.97, O–B 1.38 | −0.52 | 0.57 | yes |
| split | split | −1197.5695 | −1180.1073 | −2.160 | O–H 0.96 | H–O 0.97, O–B 1.35 | 0.41 | 0.71 | yes |
| whole | whole | −1197.1155 | −1180.1073 | −1.706 | O–H 0.98, O–H 1.00 | H–O 1.49, O–Mn 1.98 | −0.20 | 0.40 | yes |
| split | split | −1196.5030 | −1180.1073 | −1.094 | O–H 0.99 | H–O 0.98, O–B 1.42 | −0.58 | 0.40 | yes |
| whole | whole | −1196.4160 | −1180.1073 | −1.007 | O–H 0.97, O–H 1.03 | H–O 1.57, O–B 1.63 | 0.96 | 0.54 | yes |
| split | split | −1196.3774 | −1180.1073 | −0.968 | O–H 0.98 | H–O 0.98, O–B 1.43 | −0.14 | 0.41 | yes |
| whole | whole | −1196.1497 | −1180.1073 | −0.741 | O–H 0.97, O–H 0.98 | O–B 1.64, H–O 1.90 | 0.31 | 0.33 | yes |
| whole | whole | −1196.1408 | −1180.1073 | −0.732 | O–H 0.97, O–H 0.99 | O–B 1.67, H–O 1.73 | 0.59 | 0.29 | yes |
| split | split | −1194.3972 | −1180.1073 | 1.012 | O–H 0.96 | H–O 0.98, O–B 1.40 | −0.76 | 0.44 | yes |
| split | split | −1193.1412 | −1180.1073 | 2.268 | O–H 0.97 | H–B 1.40, O–O 1.47 | 0.11 | 0.41 | yes |
| split | split | −1192.6887 | −1180.1073 | 2.721 | O–H 0.99 | H–B 1.42, O–B 2.29 | 0.24 | 0.40 | yes, though still falling |

### CO₂

| Started | Ended | Energy (eV) | E_slab (eV) | Adsorption energy (eV) | Its bonds (Å) | Closest contacts (Å) | Height (Å) | Face's largest move (Å) | Counts |
| --- | --- | --- | --- | --- | --- | --- | --- | --- | --- |
| whole | whole | −1205.4825 | −1180.1073 | −0.618 | C–O 1.15, C–O 1.18 | O–Mn 2.08, C–O 2.31 | 0.75 | 0.29 | yes |
| whole | whole | −1205.2858 | −1180.1073 | −0.422 | C–O 1.16, C–O 1.17 | O–B 2.65, C–O 2.70 | 2.04 | 0.07 | yes |
| whole | whole | −1205.2803 | −1180.1073 | −0.416 | C–O 1.16, C–O 1.16 | C–O 2.74, O–B 2.77 | 1.32 | 0.28 | yes |
| whole | whole | −1205.2555 | −1180.1073 | −0.391 | C–O 1.16, C–O 1.16 | O–B 2.66, C–O 3.06 | 1.54 | 0.25 | yes |
| whole | whole | −1205.2326 | −1180.1073 | −0.368 | C–O 1.16, C–O 1.16 | O–B 2.84, C–O 2.85 | 1.60 | 0.10 | yes |
| whole | whole | −1205.1847 | −1180.1073 | −0.320 | C–O 1.16, C–O 1.16 | O–B 2.62, C–O 3.36 | 2.13 | 0.07 | yes |
| whole | whole | −1205.0968 | −1180.1073 | −0.233 | C–O 1.16, C–O 1.16 | C–O 2.89, O–O 3.04 | 2.00 | 0.09 | yes |

### CO

| Started | Ended | Energy (eV) | E_slab (eV) | Adsorption energy (eV) | Its bonds (Å) | Closest contacts (Å) | Height (Å) | Face's largest move (Å) | Counts |
| --- | --- | --- | --- | --- | --- | --- | --- | --- | --- |
| whole | whole | −1196.3372 | −1180.1073 | −0.190 | O–C 1.13 | O–B 3.01, C–O 3.33 | 1.46 | 0.27 | yes |
| whole | whole | −1196.3330 | −1180.1073 | −0.186 | O–C 1.13 | C–O 2.98, O–O 3.15 | 1.53 | 0.26 | yes |
| whole | whole | −1196.3149 | −1180.1073 | −0.168 | O–C 1.12 | C–O 2.98, O–O 3.27 | 1.81 | 0.26 | yes |
| whole | whole | −1196.3064 | −1180.1073 | −0.160 | O–C 1.13 | O–B 3.05, C–O 3.22 | 1.80 | 0.04 | yes |
| whole | whole | −1196.3058 | −1180.1073 | −0.159 | O–C 1.13 | O–B 3.03, C–O 3.27 | 1.83 | 0.03 | yes |
| whole | whole | −1196.2981 | −1180.1073 | −0.151 | O–C 1.13 | C–O 3.06, O–O 3.14 | 2.48 | 0.25 | yes |
| whole | whole | −1196.2772 | −1180.1073 | −0.130 | O–C 1.13 | C–O 3.16, O–O 3.29 | 1.94 | 0.09 | yes |

### NH₃

| Started | Ended | Energy (eV) | E_slab (eV) | Adsorption energy (eV) | Its bonds (Å) | Closest contacts (Å) | Height (Å) | Face's largest move (Å) | Counts |
| --- | --- | --- | --- | --- | --- | --- | --- | --- | --- |
| whole | whole | −1202.6152 | −1180.1073 | −1.731 | N–H 1.02, N–H 1.02, N–H 1.04 | N–B 1.61, H–O 1.80 | 1.11 | 0.52 | yes |
| whole | whole | −1202.6142 | −1180.1073 | −1.730 | N–H 1.02, N–H 1.02, N–H 1.04 | N–B 1.61, H–O 1.80 | 1.11 | 0.52 | yes, though still falling |
| whole | whole | −1202.6135 | −1180.1073 | −1.729 | N–H 1.02, N–H 1.02, N–H 1.04 | N–B 1.61, H–O 1.79 | 1.13 | 0.53 | yes |
| whole | whole | −1202.5112 | −1180.1073 | −1.627 | N–H 1.02, N–H 1.03, N–H 1.04 | N–B 1.64, H–O 1.78 | 0.56 | 0.33 | yes |
| whole | whole | −1202.3883 | −1180.1073 | −1.504 | N–H 1.01, N–H 1.01, N–H 1.02 | H–O 1.83, N–Mn 2.07 | 0.02 | 0.36 | yes |
| whole | whole | −1202.1287 | −1180.1073 | −1.245 | N–H 1.01, N–H 1.02, N–H 1.02 | N–B 1.64, H–O 2.12 | 0.65 | 0.32 | yes |
| whole | whole | −1201.0628 | −1180.1073 | −0.179 | N–H 1.01, N–H 1.02, N–H 1.02 | H–O 2.41, N–O 3.40 | 2.06 | 0.29 | yes |

For the most strongly bound try, H₂O, split, E = −1198.0054 − (−1180.1073) − (−15.3019) = −2.596 eV. The whole search took 11 minutes on a machine with 60 CPU cores.

## Result

| Molecule | PET-MAD (eV) | Closest contacts (Å) |
| --- | --- | --- |
| H₂O, split | −2.60 | H–O 0.97, O–B 1.46 |
| NH₃ | −1.73 | N–B 1.61, H–O 1.80 |
| H₂O | −1.71 | H–O 1.49, O–Mn 1.98 |
| CO₂ | −0.62 | O–Mn 2.08, C–O 2.31 |
| CO | −0.19 | O–B 3.01, C–O 3.33 |

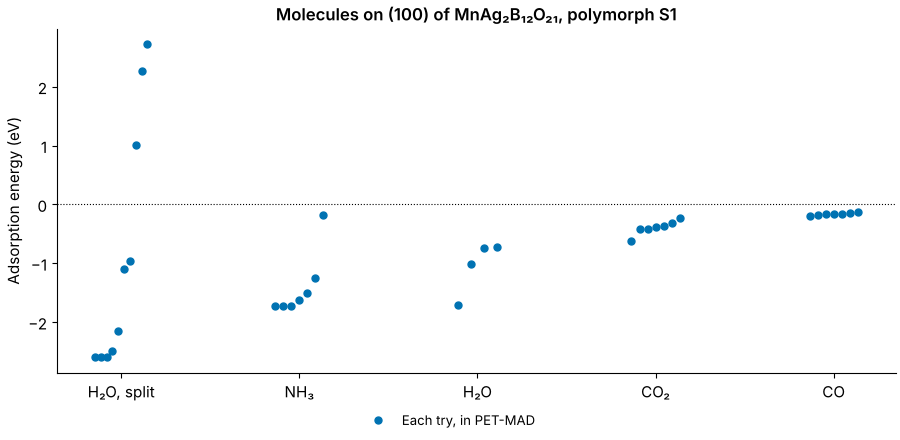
The adsorption energy at the end of each try that counts. Below zero the molecule is bound.

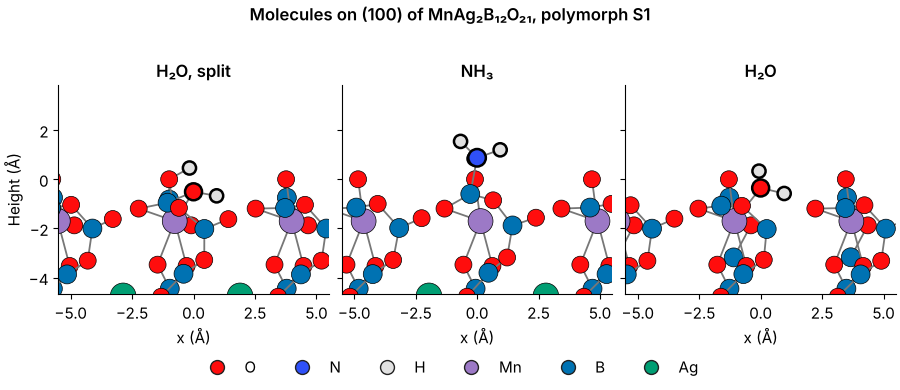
The geometries of the most strongly bound molecules in PET-MAD, seen along y, with a slice of the slab 7.2 Å deep. The molecule's atoms have heavy outlines and are drawn in front, and heights are from the face's outermost atom, which can lie outside the slice.

## Limits

These are static energies at 0 K for one molecule in each cell, with no zero-point energy or entropy. No barrier to splitting was calculated, and a search from random starts can miss the lowest site. Molecules with a spin, such as O₂, were left out, as PET-MAD has none. CO₂ was only started straight, and its lowest try stayed nearly so. Bent and bonded to the face, it might bind far more strongly. No try has a value in DFT, so these have no error bar.

## Warnings and later runs

These are from the report's output for this calculation, and apply here too.

PET-MAD usually overbinds CO₂. On other faces, DFT bound it more weakly in 95% of 257 checks, by a median of 0.15 eV, or 28%.
